# Powder patterns and thermal motion: Mg5Zn4O2F14, polymorph F1

DFT here is VASP in r²SCAN+rVV10.

The nominal charges in Mg5Zn4O2F14 are Mg +2, Zn +2, O -2 and F -1.

The phonons here are calculated in the learned interatomic potential that was used for the structure search.

A powder pattern is how a laboratory would recognise the phase. The lines' places follow from the cell by Bragg's law, λ = 2d sin θ, and their strengths from the structure factor F = Σ f·exp(−2π² g·U·g)·exp(2πi g·r), summed over the atoms. Here g is the reciprocal vector of length 1/d, r an atom's place, U its tensor of mean square displacements, and f its scattering strength. For X-rays f starts at the atomic number and falls with sin θ/λ, and for neutrons it's a fixed length, which doesn't grow with the atomic number. Both come from standard tables for neutral, natural atoms. The wavelength is set to λ = 1.5406 Å (copper Kα₁) throughout.

Polymorph F1's values are those of ordering F1-1 (Cm, 25 atoms) alone. It stands for 99% of the weight at 300 K, which is its own and that of any other orderings that weren't calculated and are assigned to it. It is periodic, so disorder among the sites isn't included.

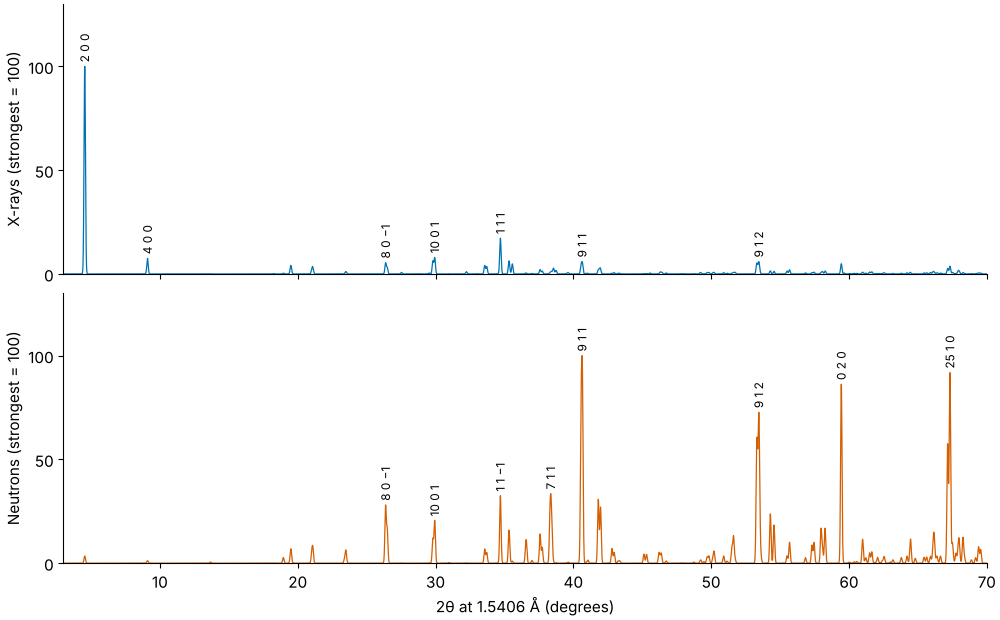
The calculated powder pattern of F1, for X-rays (top) and neutrons (bottom). Lines are given a full width of 0.12°, and some strong peaks are labelled, in the conventional cell of F1, by the reflection that adds the most at their top.

## Polymorph F1

DFT's static cell, in Cm, has a = 38.689, b = 3.091 and c = 4.659 Å, with α = 90.0°, β = 90.2° and γ = 90.0°. The thermal strain comes from the learned potential's phonons in twelve strained cells. To first order it is the elastic compliance times Σ E·γ/V, where E is a mode's energy with its zero-point part, γ its Grüneisen tensor and V the volume. At 300 K that gives 0.40%, 0.53% and 0.41% along a, b and c. The cell then has a = 38.844, b = 3.107 and c = 4.678 Å, with α = 90.0°, β = 90.3° and γ = 90.0°, which is 1.4% larger in volume. The fractional coordinates are left as DFT's.

### Thermal motion

An atom of mass m has U = Σ E·e·e*/(m·ω²), averaged over the mesh's wave vectors and summed over the branches, where E is a mode's energy with its zero-point part and e the atom's part of its eigenvector. These come from the learned potential's harmonic phonons, on a mesh of 18×12×2. A finite mesh misses a little of the longest waves' motion. At 300 K the distinct sites have the following, in Å², with B = 8π²U for the mean.

| Element and Wyckoff letter | x | y | z | Least U | Middle | Greatest | Mean U | B |
| --- | --- | --- | --- | --- | --- | --- | --- | --- |
| O a | 0.2571 | 0.0000 | 0.9388 | 0.0064 | 0.0065 | 0.0075 | 0.0068 | 0.54 |
| O a | 0.2107 | 0.5000 | 0.4369 | 0.0063 | 0.0064 | 0.0076 | 0.0068 | 0.53 |
| F a | 0.2863 | 0.5000 | 0.4790 | 0.0075 | 0.0105 | 0.0142 | 0.0107 | 0.85 |
| F a | 0.1828 | 0.0000 | 0.9809 | 0.0067 | 0.0094 | 0.0126 | 0.0096 | 0.75 |
| F a | 0.1258 | 0.5000 | 0.9505 | 0.0060 | 0.0073 | 0.0131 | 0.0088 | 0.69 |
| F a | 0.0105 | 0.5000 | 0.9391 | 0.0057 | 0.0071 | 0.0128 | 0.0085 | 0.67 |
| F a | 0.4658 | 0.0000 | 0.5371 | 0.0057 | 0.0070 | 0.0127 | 0.0085 | 0.67 |
| F a | 0.3930 | 0.0000 | 0.9427 | 0.0062 | 0.0078 | 0.0142 | 0.0094 | 0.74 |
| F a | 0.1430 | 0.0000 | 0.4580 | 0.0061 | 0.0080 | 0.0145 | 0.0096 | 0.75 |
| F a | 0.0685 | 0.0000 | 0.0379 | 0.0057 | 0.0071 | 0.0127 | 0.0085 | 0.67 |
| F a | 0.4521 | 0.5000 | 0.0361 | 0.0058 | 0.0072 | 0.0129 | 0.0086 | 0.68 |
| F a | 0.3270 | 0.5000 | 0.9496 | 0.0085 | 0.0086 | 0.0095 | 0.0088 | 0.70 |
| F a | 0.3489 | 0.0000 | 0.5385 | 0.0077 | 0.0077 | 0.0093 | 0.0082 | 0.65 |
| F a | 0.0831 | 0.5000 | 0.5364 | 0.0058 | 0.0074 | 0.0130 | 0.0087 | 0.69 |
| F a | 0.0242 | 0.0000 | 0.4401 | 0.0057 | 0.0071 | 0.0128 | 0.0086 | 0.68 |
| F a | 0.4078 | 0.5000 | 0.4387 | 0.0060 | 0.0071 | 0.0132 | 0.0088 | 0.69 |
| Mg a | 0.0466 | 0.5000 | 0.2393 | 0.0052 | 0.0059 | 0.0071 | 0.0061 | 0.48 |
| Mg a | 0.4297 | 0.0000 | 0.2368 | 0.0052 | 0.0061 | 0.0074 | 0.0063 | 0.49 |
| Mg a | 0.1049 | 0.0000 | 0.7431 | 0.0054 | 0.0061 | 0.0073 | 0.0063 | 0.49 |
| Mg a | 0.4881 | 0.5000 | 0.7380 | 0.0052 | 0.0059 | 0.0071 | 0.0061 | 0.48 |
| Mg a | 0.3717 | 0.5000 | 0.7316 | 0.0057 | 0.0061 | 0.0090 | 0.0069 | 0.55 |
| Zn a | 0.1650 | 0.5000 | 0.2372 | 0.0060 | 0.0062 | 0.0079 | 0.0067 | 0.53 |
| Zn a | 0.2503 | 0.5000 | 0.1776 | 0.0064 | 0.0067 | 0.0104 | 0.0078 | 0.62 |
| Zn a | 0.3025 | 0.0000 | 0.7452 | 0.0058 | 0.0065 | 0.0117 | 0.0080 | 0.63 |
| Zn a | 0.2179 | 0.0000 | 0.6742 | 0.0061 | 0.0065 | 0.0094 | 0.0073 | 0.58 |

| T (K) | Mean U of O | Mean U of F | Mean U of Mg | Mean U of Zn |
| --- | --- | --- | --- | --- |
| 0 | 0.0027 | 0.0035 | 0.0025 | 0.0018 |
| 100 | 0.0036 | 0.0044 | 0.0032 | 0.0030 |
| 200 | 0.0051 | 0.0065 | 0.0046 | 0.0051 |
| 300 | 0.0068 | 0.0089 | 0.0063 | 0.0075 |
| 400 | 0.0086 | 0.0115 | 0.0081 | 0.0098 |
| 600 | 0.0125 | 0.0169 | 0.0119 | 0.0146 |
| 900 | 0.0184 | 0.0250 | 0.0176 | 0.0219 |

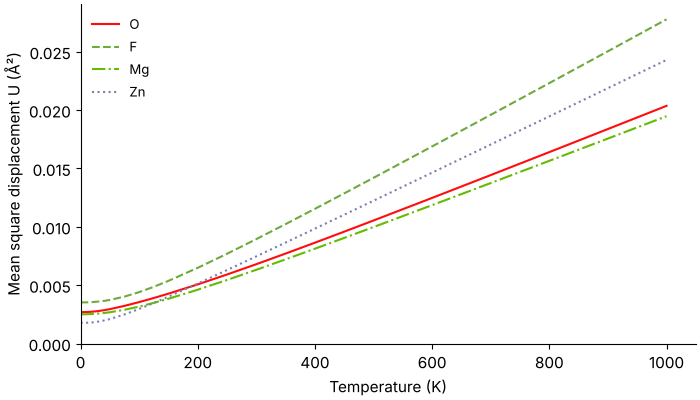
The harmonic mean square displacement along one direction in F1, averaged over directions and over each element's atoms. What remains at 0 K is zero-point motion.

### The strongest X-ray line, worked through

For 2 0 0, d = 19.4216 Å, so 2θ = 4.55° and sin θ/λ = 0.0257 per Å. Each element's sum is over its atoms in the calculated cell of 25, and holds their phases and thermal factors.

| Element | f (electrons) | Sum, real part | Imaginary part |
| --- | --- | --- | --- |
| O | 7.95 | −1.876 | 0.385 |
| F | 8.95 | 2.771 | −0.307 |
| Mg | 11.85 | 2.665 | −0.400 |
| Zn | 29.83 | −3.190 | 0.652 |

Adding f times each sum gives |F| = 55.7 electrons. The line's strength is |F|² times the number of equivalent reflections, 2, times the Lorentz and polarisation factor (1 + cos²2θ)/(sin²θ·cos θ) = 1268.4. Neutrons have the same form without the factor 1 + cos²2θ.

### Lines

From 2θ = 3.1° to 70°, 112 distinct reflections reach 1% of the strongest for X-rays or for neutrons. Reflections that overlap are listed apart.

| h k l | d (Å) | 2θ (°) | Equivalents | X-ray F (electrons) | X-ray strength (strongest = 100) | Neutron F (fm) | Neutron strength (strongest = 100) |
| --- | --- | --- | --- | --- | --- | --- | --- |
| 2 0 0 | 19.4216 | 4.55 | 2 | 55.7 | 100.0 | 2.3 | 3.8 |
| 4 0 0 | 9.7108 | 9.10 | 2 | 30.6 | 7.5 | 2.7 | 1.3 |
| 0 0 1 | 4.6781 | 18.95 | 2 | 14.4 | 0.4 | 8.4 | 3.0 |
| 2 0 −1 | 4.5528 | 19.48 | 2 | 35.6 | 2.2 | 9.5 | 3.7 |
| 2 0 1 | 4.5433 | 19.52 | 2 | 36.8 | 2.3 | 10.6 | 4.5 |
| 4 0 −1 | 4.2221 | 21.02 | 2 | 37.7 | 2.1 | 12.3 | 5.3 |
| 4 0 1 | 4.2071 | 21.10 | 2 | 42.4 | 2.6 | 14.2 | 7.0 |
| 6 0 −1 | 3.7999 | 23.39 | 2 | 7.9 | 0.1 | 8.2 | 1.9 |
| 6 0 1 | 3.7836 | 23.49 | 2 | 31.8 | 1.2 | 15.4 | 6.7 |
| 8 0 −1 | 3.3765 | 26.37 | 2 | 76.4 | 5.3 | 36.2 | 29.6 |
| 8 0 1 | 3.3612 | 26.50 | 2 | 57.6 | 3.0 | 27.4 | 16.9 |
| 10 0 −1 | 2.9951 | 29.81 | 2 | 94.2 | 6.2 | 26.4 | 12.5 |
| 10 0 1 | 2.9818 | 29.94 | 2 | 106.1 | 7.8 | 35.3 | 22.1 |
| 14 0 0 | 2.7745 | 32.24 | 2 | 43.0 | 1.1 | 2.8 | 0.1 |
| 12 0 −1 | 2.6675 | 33.57 | 2 | 87.0 | 4.1 | 22.7 | 7.4 |
| 12 0 1 | 2.6562 | 33.72 | 2 | 81.0 | 3.5 | 19.7 | 5.5 |
| 1 1 −1 | 2.5831 | 34.70 | 4 | 92.4 | 8.6 | 28.5 | 21.9 |
| 1 1 1 | 2.5823 | 34.71 | 4 | 93.5 | 8.8 | 22.7 | 13.9 |
| 3 1 −1 | 2.5394 | 35.32 | 4 | 60.2 | 3.5 | 18.4 | 8.8 |
| 3 1 1 | 2.5370 | 35.35 | 4 | 57.7 | 3.2 | 19.2 | 9.7 |
| 9 1 0 | 2.5218 | 35.57 | 4 | 71.5 | 4.9 | 6.5 | 1.1 |
| 5 1 −1 | 2.4576 | 36.53 | 4 | 17.1 | 0.3 | 13.6 | 4.6 |
| 5 1 1 | 2.4539 | 36.59 | 4 | 18.4 | 0.3 | 19.8 | 9.6 |
| 16 0 0 | 2.4277 | 37.00 | 2 | 24.3 | 0.3 | 10.7 | 1.4 |
| 14 0 −1 | 2.3911 | 37.59 | 2 | 70.9 | 2.1 | 36.2 | 15.3 |
| 14 0 1 | 2.3816 | 37.74 | 2 | 57.4 | 1.4 | 26.7 | 8.2 |
| 7 1 −1 | 2.3480 | 38.30 | 4 | 23.3 | 0.4 | 31.1 | 21.8 |
| 7 1 1 | 2.3435 | 38.38 | 4 | 32.3 | 0.8 | 33.4 | 25.0 |
| 0 0 2 | 2.3391 | 38.46 | 2 | 41.4 | 0.7 | 30.3 | 10.3 |
| 11 1 0 | 2.3328 | 38.56 | 4 | 58.8 | 2.7 | 3.8 | 0.3 |
| 2 0 −2 | 2.3235 | 38.72 | 2 | 50.7 | 1.0 | 3.6 | 0.1 |
| 9 1 −1 | 2.2223 | 40.56 | 4 | 75.4 | 4.0 | 60.5 | 74.3 |
| 9 1 1 | 2.2174 | 40.66 | 4 | 83.4 | 4.9 | 66.6 | 89.9 |
| 6 0 2 | 2.1967 | 41.06 | 2 | 27.4 | 0.3 | 12.6 | 1.6 |
| 16 0 −1 | 2.1588 | 41.81 | 2 | 74.8 | 1.9 | 58.3 | 32.8 |
| 13 1 0 | 2.1538 | 41.91 | 4 | 52.2 | 1.8 | 2.0 | 0.1 |
| 16 0 1 | 2.1508 | 41.97 | 2 | 72.1 | 1.7 | 55.4 | 29.3 |
| 8 0 −2 | 2.1110 | 42.80 | 2 | 34.7 | 0.4 | 28.9 | 7.7 |
| 8 0 2 | 2.1035 | 42.96 | 2 | 45.0 | 0.6 | 24.8 | 5.7 |
| 11 1 −1 | 2.0901 | 43.25 | 4 | 22.9 | 0.3 | 7.6 | 1.0 |
| 11 1 1 | 2.0851 | 43.36 | 4 | 20.9 | 0.3 | 8.1 | 1.2 |
| 10 0 −2 | 2.0078 | 45.12 | 2 | 27.3 | 0.2 | 23.8 | 4.8 |
| 10 0 2 | 1.9998 | 45.31 | 2 | 25.2 | 0.2 | 23.5 | 4.6 |
| 18 0 −1 | 1.9629 | 46.21 | 2 | 16.6 | 0.1 | 25.8 | 5.4 |
| 13 1 −1 | 1.9589 | 46.31 | 4 | 42.1 | 0.9 | 11.2 | 2.0 |
| 18 0 1 | 1.9561 | 46.38 | 2 | 17.9 | 0.1 | 22.9 | 4.2 |
| 20 0 0 | 1.9422 | 46.73 | 2 | 44.1 | 0.5 | 11.9 | 1.1 |
| 3 1 2 | 1.8487 | 49.25 | 4 | 30.9 | 0.4 | 9.6 | 1.3 |
| 15 1 −1 | 1.8330 | 49.70 | 4 | 38.5 | 0.7 | 15.0 | 3.2 |
| 15 1 1 | 1.8284 | 49.83 | 4 | 40.3 | 0.7 | 16.3 | 3.8 |
| 5 1 −2 | 1.8185 | 50.12 | 4 | 33.5 | 0.5 | 13.1 | 2.4 |
| 5 1 2 | 1.8155 | 50.21 | 4 | 37.6 | 0.6 | 20.3 | 5.8 |
| 14 0 −2 | 1.7924 | 50.91 | 2 | 53.1 | 0.6 | 23.1 | 3.7 |
| 14 0 2 | 1.7843 | 51.15 | 2 | 40.0 | 0.3 | 12.3 | 1.0 |
| 7 1 −2 | 1.7730 | 51.50 | 4 | 30.1 | 0.4 | 24.7 | 8.2 |
| 7 1 2 | 1.7691 | 51.62 | 4 | 39.8 | 0.7 | 32.1 | 13.8 |
| 22 0 0 | 1.7656 | 51.73 | 2 | 60.5 | 0.8 | 17.2 | 2.0 |
| 9 1 −2 | 1.7172 | 53.30 | 4 | 110.1 | 4.6 | 66.0 | 55.5 |
| 17 1 −1 | 1.7151 | 53.37 | 4 | 59.3 | 1.3 | 40.4 | 20.8 |
| 9 1 2 | 1.7127 | 53.46 | 4 | 115.5 | 5.1 | 71.5 | 64.8 |
| 17 1 1 | 1.7108 | 53.52 | 4 | 50.1 | 1.0 | 37.2 | 17.5 |
| 19 1 0 | 1.7079 | 53.62 | 4 | 12.7 | 0.1 | 14.3 | 2.6 |
| 16 0 −2 | 1.6883 | 54.29 | 2 | 89.5 | 1.5 | 64.8 | 26.0 |
| 16 0 2 | 1.6806 | 54.56 | 2 | 82.4 | 1.2 | 57.3 | 20.1 |
| 11 1 −2 | 1.6542 | 55.51 | 4 | 59.4 | 1.2 | 17.5 | 3.6 |
| 11 1 2 | 1.6493 | 55.69 | 4 | 72.6 | 1.8 | 29.6 | 10.4 |
| 24 0 0 | 1.6185 | 56.84 | 2 | 57.0 | 0.5 | 22.5 | 2.9 |
| 19 1 −1 | 1.6063 | 57.31 | 4 | 43.6 | 0.6 | 28.9 | 9.5 |
| 19 1 1 | 1.6024 | 57.47 | 4 | 52.5 | 0.9 | 31.0 | 10.8 |
| 18 0 −2 | 1.5897 | 57.97 | 2 | 61.4 | 0.6 | 52.5 | 15.3 |
| 21 1 0 | 1.5894 | 57.98 | 4 | 9.2 | 0.0 | 14.0 | 2.2 |
| 13 1 −2 | 1.5870 | 58.07 | 4 | 60.0 | 1.1 | 25.5 | 7.2 |
| 18 0 2 | 1.5825 | 58.26 | 2 | 57.7 | 0.5 | 51.3 | 14.6 |
| 13 1 2 | 1.5818 | 58.28 | 4 | 54.5 | 0.9 | 19.7 | 4.3 |
| 0 2 0 | 1.5537 | 59.44 | 2 | 179.6 | 4.8 | 132.6 | 94.3 |
| 15 1 −2 | 1.5180 | 60.99 | 4 | 52.2 | 0.8 | 34.0 | 11.9 |
| 15 1 2 | 1.5128 | 61.22 | 4 | 35.5 | 0.4 | 16.2 | 2.7 |
| 21 1 −1 | 1.5067 | 61.49 | 4 | 57.5 | 0.9 | 23.0 | 5.4 |
| 21 1 1 | 1.5031 | 61.66 | 4 | 61.4 | 1.0 | 24.2 | 5.9 |
| 26 0 0 | 1.4940 | 62.08 | 2 | 37.8 | 0.2 | 24.7 | 3.1 |
| 8 0 −3 | 1.4867 | 62.42 | 2 | 44.9 | 0.3 | 15.7 | 1.2 |
| 23 1 0 | 1.4839 | 62.55 | 4 | 44.1 | 0.5 | 18.4 | 3.4 |
| 4 2 −1 | 1.4581 | 63.78 | 4 | 24.4 | 0.2 | 11.5 | 1.3 |
| 4 2 1 | 1.4575 | 63.81 | 4 | 27.5 | 0.2 | 13.6 | 1.8 |
| 10 0 −3 | 1.4494 | 64.21 | 2 | 52.2 | 0.3 | 24.5 | 2.9 |
| 10 0 3 | 1.4448 | 64.44 | 2 | 71.1 | 0.6 | 30.9 | 4.5 |
| 17 1 2 | 1.4440 | 64.48 | 4 | 28.9 | 0.2 | 31.0 | 9.1 |
| 6 2 1 | 1.4373 | 64.82 | 4 | 20.6 | 0.1 | 14.9 | 2.1 |
| 26 0 −1 | 1.4250 | 65.44 | 2 | 65.3 | 0.5 | 25.8 | 3.1 |
| 26 0 1 | 1.4213 | 65.64 | 2 | 68.4 | 0.6 | 26.4 | 3.2 |
| 23 1 −1 | 1.4160 | 65.91 | 4 | 53.9 | 0.7 | 19.9 | 3.6 |
| 23 1 1 | 1.4128 | 66.08 | 4 | 50.6 | 0.6 | 23.0 | 4.9 |
| 8 2 −1 | 1.4115 | 66.15 | 4 | 51.0 | 0.6 | 34.8 | 11.1 |
| 8 2 1 | 1.4103 | 66.21 | 4 | 38.8 | 0.4 | 26.0 | 6.2 |
| 12 0 −3 | 1.4074 | 66.37 | 2 | 57.8 | 0.4 | 27.0 | 3.3 |
| 12 0 3 | 1.4024 | 66.64 | 2 | 58.3 | 0.4 | 28.5 | 3.7 |
| 1 1 −3 | 1.3930 | 67.14 | 4 | 47.7 | 0.5 | 40.9 | 15.0 |
| 1 1 3 | 1.3926 | 67.16 | 4 | 97.6 | 2.2 | 73.4 | 48.5 |
| 25 1 0 | 1.3897 | 67.32 | 4 | 127.9 | 3.7 | 105.7 | 100.0 |
| 28 0 0 | 1.3873 | 67.46 | 2 | 18.0 | 0.0 | 22.7 | 2.3 |
| 3 1 −3 | 1.3863 | 67.51 | 4 | 50.5 | 0.6 | 31.1 | 8.6 |
| 3 1 3 | 1.3851 | 67.58 | 4 | 32.2 | 0.2 | 10.9 | 1.1 |
| 19 1 −2 | 1.3818 | 67.76 | 4 | 32.7 | 0.2 | 24.2 | 5.2 |
| 10 2 −1 | 1.3792 | 67.91 | 4 | 65.6 | 1.0 | 25.0 | 5.6 |
| 10 2 1 | 1.3779 | 67.98 | 4 | 73.6 | 1.2 | 33.7 | 10.1 |
| 19 1 2 | 1.3769 | 68.04 | 4 | 28.7 | 0.2 | 16.6 | 2.4 |
| 5 1 −3 | 1.3728 | 68.27 | 4 | 53.5 | 0.6 | 39.0 | 13.4 |
| 5 1 3 | 1.3709 | 68.38 | 4 | 31.2 | 0.2 | 18.4 | 3.0 |
| 14 0 −3 | 1.3620 | 68.88 | 2 | 38.6 | 0.2 | 20.1 | 1.7 |
| 14 0 3 | 1.3568 | 69.19 | 2 | 26.6 | 0.1 | 25.8 | 2.9 |
| 7 1 −3 | 1.3530 | 69.40 | 4 | 49.0 | 0.5 | 31.6 | 8.6 |
| 7 1 3 | 1.3505 | 69.56 | 4 | 45.5 | 0.4 | 28.9 | 7.2 |

## Limits

Texture, absorption, anomalous scattering and diffuse scattering are left out. Each ordering is periodic, so lines that come only from its order would be weaker, broader or absent in a disordered sample. With the force constants interpolated between the supercell's own wave vectors, F1 has imaginary modes down to 0.39i THz, which are left out of any sum that meets them. At q = (1, 0, 0) in the conventional cell's reciprocal axes, interpolation gives 0.39i THz, and a supercell that holds that wave vector gives 0.66 THz. So that mode is an artefact of the interpolation. False softness tends to overstate the atoms' thermal motion, and makes other values that hang on the lowest modes less sure. No separate long-range electric term is added to the phonons, so the splitting of longitudinal from transverse optical modes is missing at Γ and rough near it.
